# Photoelasticity: PtPb3Cl10, polymorph S6

The nominal charges in PtPb3Cl10 are Pt +4, Pb +2 and Cl -1.

The modes are from r²SCAN+rVV10, and the response to a field from r²SCAN, in our DFT code.

A strain changes the refractive indices. The photoelastic tensor p is the slope of the inverse of ε∞ against the strain.

The relaxed cell was strained in each of the six ways, in both senses, with the atoms held at their fractional places. The stress in GPa, positive in tension, and the forces in eV/Å are from r²SCAN+rVV10 on a mesh of 4×4×3 k-points. ε∞ is from r²SCAN on a mesh of 3×3×2. Shears are engineering strains, and tensors are listed as xx, yy, zz, yz, xz and xy. Our DFT code returned:

```
strain xx +1%
stress 0.9904 0.3154 0.2770 0.0000 -0.0590 0.0000
ε∞ 4.607360 4.581975 4.242089 0.000000 -0.039792 0.000000
Cl1 0.02542 -0.00467 0.00896
Cl2 -0.23510 -0.05470 0.03194
Cl3 -0.01441 0.00705 0.04802
Cl4 -0.01440 -0.00706 0.04802
Cl5 0.03606 -0.01768 -0.01124
Cl6 0.21424 0.07609 -0.03339
Cl7 -0.23510 0.05470 0.03194
Cl8 0.03606 0.01768 -0.01124
Cl9 -0.04759 0.02849 -0.02125
Cl10 -0.04759 -0.02848 -0.02125
Cl11 0.00209 0.01697 -0.01428
Cl12 0.00209 -0.01697 -0.01428
Cl13 -0.01280 -0.00013 -0.00050
Cl14 -0.01281 0.00013 -0.00050
Cl15 0.02543 0.00467 0.00897
Cl16 0.21424 -0.07609 -0.03339
Cl17 0.00651 -0.02747 0.00696
Cl18 0.00651 0.02747 0.00696
Cl19 0.01145 -0.02085 -0.00465
Cl20 0.01145 0.02085 -0.00465
Pt1 0.02980 -0.01765 0.01014
Pt2 0.02980 0.01765 0.01014
Pb1 0.00307 -0.00595 0.00685
Pb2 0.00307 0.00595 0.00685
Pb3 -0.04436 0.01939 -0.00836
Pb4 -0.04436 -0.01939 -0.00835
Pb5 0.02562 -0.05741 -0.01920
Pb6 0.02562 0.05741 -0.01920

strain xx -1%
stress -1.0857 -0.3435 -0.2903 0.0000 0.0695 0.0000
ε∞ 4.612284 4.617311 4.287785 0.000000 -0.035661 0.000000
Cl1 -0.02653 0.00687 -0.00664
Cl2 0.26368 0.06339 -0.03849
Cl3 0.01316 -0.01116 -0.04829
Cl4 0.01316 0.01116 -0.04829
Cl5 -0.04323 0.01915 0.01081
Cl6 -0.23529 -0.08442 0.03752
Cl7 0.26368 -0.06339 -0.03849
Cl8 -0.04323 -0.01915 0.01081
Cl9 0.04872 -0.02614 0.02184
Cl10 0.04872 0.02614 0.02184
Cl11 -0.00157 -0.01963 0.01590
Cl12 -0.00157 0.01963 0.01590
Cl13 0.01688 0.00091 -0.00041
Cl14 0.01688 -0.00091 -0.00041
Cl15 -0.02653 -0.00687 -0.00664
Cl16 -0.23529 0.08442 0.03752
Cl17 -0.00470 0.02849 -0.00960
Cl18 -0.00470 -0.02849 -0.00960
Cl19 -0.01348 0.01917 0.00377
Cl20 -0.01348 -0.01917 0.00377
Pt1 -0.03724 0.01425 -0.01026
Pt2 -0.03724 -0.01425 -0.01026
Pb1 0.00048 0.00388 -0.00560
Pb2 0.00048 -0.00388 -0.00560
Pb3 0.04885 -0.02493 0.00991
Pb4 0.04885 0.02493 0.00991
Pb5 -0.02974 0.05670 0.01953
Pb6 -0.02974 -0.05670 0.01954

strain yy +1%
stress 0.3173 0.9797 0.2443 0.0000 0.0017 0.0000
ε∞ 4.587610 4.596089 4.237206 0.000000 -0.039264 0.000000
Cl1 0.00156 -0.01926 0.00961
Cl2 -0.02077 -0.03294 -0.01003
Cl3 0.00071 0.01952 0.02909
Cl4 0.00071 -0.01952 0.02909
Cl5 0.00469 -0.00726 -0.00054
Cl6 0.02122 0.02821 -0.00575
Cl7 -0.02077 0.03294 -0.01002
Cl8 0.00469 0.00727 -0.00054
Cl9 -0.06462 0.23219 -0.01363
Cl10 -0.06462 -0.23220 -0.01363
Cl11 0.06721 0.23031 0.02008
Cl12 0.06721 -0.23031 0.02008
Cl13 0.00065 -0.03031 -0.00250
Cl14 0.00065 0.03031 -0.00250
Cl15 0.00156 0.01925 0.00961
Cl16 0.02123 -0.02821 -0.00575
Cl17 0.01628 -0.01852 0.01194
Cl18 0.01628 0.01852 0.01194
Cl19 -0.02309 -0.04998 -0.02553
Cl20 -0.02309 0.04998 -0.02553
Pt1 -0.01654 -0.01253 -0.01847
Pt2 -0.01654 0.01253 -0.01847
Pb1 -0.01331 -0.04520 -0.00681
Pb2 -0.01331 0.04520 -0.00681
Pb3 -0.00819 0.03480 0.01038
Pb4 -0.00819 -0.03480 0.01038
Pb5 0.03420 -0.04064 0.00217
Pb6 0.03420 0.04064 0.00217

strain yy -1%
stress -0.3415 -1.0824 -0.2540 0.0000 -0.0005 0.0000
ε∞ 4.631637 4.603293 4.292490 0.000000 -0.035906 0.000000
Cl1 0.00248 0.02327 -0.00725
Cl2 0.02350 0.03559 0.00962
Cl3 -0.00139 -0.02472 -0.02787
Cl4 -0.00139 0.02472 -0.02786
Cl5 -0.00678 0.00684 0.00026
Cl6 -0.02080 -0.02580 0.00700
Cl7 0.02350 -0.03559 0.00962
Cl8 -0.00678 -0.00684 0.00027
Cl9 0.07249 -0.25515 0.01339
Cl10 0.07248 0.25514 0.01338
Cl11 -0.07618 -0.25736 -0.02334
Cl12 -0.07618 0.25736 -0.02334
Cl13 -0.00518 0.03117 0.00191
Cl14 -0.00519 -0.03117 0.00191
Cl15 0.00248 -0.02327 -0.00726
Cl16 -0.02079 0.02580 0.00700
Cl17 -0.01832 0.01813 -0.01322
Cl18 -0.01832 -0.01813 -0.01322
Cl19 0.02668 0.05101 0.02525
Cl20 0.02668 -0.05101 0.02525
Pt1 0.01330 0.00906 0.02093
Pt2 0.01331 -0.00906 0.02092
Pb1 0.01795 0.04985 0.00809
Pb2 0.01795 -0.04985 0.00809
Pb3 0.00934 -0.04210 -0.01200
Pb4 0.00934 0.04210 -0.01200
Pb5 -0.03710 0.04144 -0.00276
Pb6 -0.03710 -0.04144 -0.00276

strain zz +1%
stress 0.2731 0.2388 1.0149 0.0000 0.0277 0.0000
ε∞ 4.583560 4.567799 4.261760 0.000000 -0.030379 0.000000
Cl1 0.03277 -0.01191 0.24702
Cl2 -0.00901 -0.01524 0.02667
Cl3 -0.00224 -0.00998 0.07735
Cl4 -0.00223 0.00998 0.07735
Cl5 -0.02646 0.01256 -0.29617
Cl6 0.00057 0.00351 -0.01120
Cl7 -0.00901 0.01524 0.02667
Cl8 -0.02646 -0.01256 -0.29617
Cl9 -0.01776 -0.00267 -0.02742
Cl10 -0.01776 0.00268 -0.02741
Cl11 -0.00495 0.00165 -0.01430
Cl12 -0.00494 -0.00166 -0.01430
Cl13 0.00196 -0.00275 -0.00371
Cl14 0.00196 0.00275 -0.00371
Cl15 0.03277 0.01191 0.24702
Cl16 0.00057 -0.00351 -0.01120
Cl17 -0.00065 0.00113 -0.01913
Cl18 -0.00065 -0.00113 -0.01913
Cl19 0.00186 -0.01774 -0.01764
Cl20 0.00185 0.01774 -0.01764
Pt1 0.01378 0.01605 0.04885
Pt2 0.01378 -0.01605 0.04885
Pb1 0.02272 -0.02318 0.01694
Pb2 0.02272 0.02318 0.01694
Pb3 -0.02813 -0.00662 -0.01257
Pb4 -0.02813 0.00663 -0.01257
Pb5 0.01552 -0.03373 -0.01468
Pb6 0.01552 0.03373 -0.01468

strain zz -1%
stress -0.2942 -0.2596 -1.1124 0.0000 -0.0303 0.0000
ε∞ 4.635815 4.631789 4.268971 0.000000 -0.044641 0.000000
Cl1 -0.03567 0.01730 -0.27505
Cl2 0.01052 0.01688 -0.03229
Cl3 0.00200 0.00902 -0.07983
Cl4 0.00201 -0.00902 -0.07983
Cl5 0.02968 -0.01595 0.33096
Cl6 -0.00022 -0.00104 0.01246
Cl7 0.01052 -0.01688 -0.03229
Cl8 0.02968 0.01595 0.33096
Cl9 0.01739 0.00498 0.02876
Cl10 0.01738 -0.00498 0.02876
Cl11 0.00593 -0.00322 0.01831
Cl12 0.00593 0.00322 0.01831
Cl13 -0.00227 0.00256 0.00256
Cl14 -0.00227 -0.00256 0.00256
Cl15 -0.03567 -0.01731 -0.27505
Cl16 -0.00022 0.00104 0.01246
Cl17 -0.00053 -0.00457 0.02341
Cl18 -0.00053 0.00456 0.02341
Cl19 -0.00027 0.01389 0.01302
Cl20 -0.00028 -0.01389 0.01302
Pt1 -0.01748 -0.01945 -0.05304
Pt2 -0.01748 0.01945 -0.05304
Pb1 -0.01867 0.02476 -0.01816
Pb2 -0.01867 -0.02475 -0.01816
Pb3 0.02912 0.00513 0.01329
Pb4 0.02913 -0.00513 0.01329
Pb5 -0.01953 0.03298 0.01561
Pb6 -0.01953 -0.03298 0.01561

strain yz +2%
stress -0.0082 -0.0156 -0.0123 0.4521 0.0019 0.0200
ε∞ 4.609687 4.600879 4.266714 -0.008333 -0.037293 -0.001688
Cl1 -0.00280 0.05690 -0.03884
Cl2 0.01989 -0.01045 -0.02974
Cl3 0.01816 0.03219 -0.02689
Cl4 -0.01711 0.03277 0.02587
Cl5 0.02326 -0.03652 0.03762
Cl6 -0.03854 -0.00799 0.01523
Cl7 -0.01928 -0.01334 0.03125
Cl8 -0.02492 -0.03693 -0.03652
Cl9 0.00302 -0.02467 0.03020
Cl10 -0.00201 -0.02516 -0.03154
Cl11 0.00610 0.02766 0.04002
Cl12 -0.00656 0.02785 -0.04069
Cl13 0.00195 -0.00422 0.00744
Cl14 -0.00308 -0.00409 -0.00849
Cl15 0.00423 0.05481 0.03763
Cl16 0.03955 -0.01082 -0.01432
Cl17 -0.02870 0.01418 0.02617
Cl18 0.02626 0.01431 -0.02503
Cl19 -0.02265 -0.06850 -0.02119
Cl20 0.02773 -0.06954 0.02034
Pt1 0.00927 -0.01852 0.00871
Pt2 -0.01163 -0.01442 -0.00738
Pb1 0.03163 -0.00277 -0.05000
Pb2 -0.02794 -0.00499 0.04608
Pb3 0.00509 0.02420 -0.03496
Pb4 -0.00453 0.02732 0.03875
Pb5 -0.02430 0.02136 -0.04885
Pb6 0.01794 0.01940 0.04916

strain yz -2%
stress -0.0082 -0.0156 -0.0123 -0.4521 0.0019 -0.0200
ε∞ 4.609650 4.600018 4.264240 -0.012683 -0.037626 0.000406
Cl1 0.00423 -0.05481 0.03763
Cl2 -0.01928 0.01334 0.03125
Cl3 -0.01711 -0.03277 0.02586
Cl4 0.01816 -0.03219 -0.02689
Cl5 -0.02492 0.03693 -0.03652
Cl6 0.03954 0.01082 -0.01432
Cl7 0.01989 0.01045 -0.02974
Cl8 0.02326 0.03652 0.03761
Cl9 -0.00201 0.02516 -0.03154
Cl10 0.00302 0.02468 0.03020
Cl11 -0.00656 -0.02785 -0.04069
Cl12 0.00610 -0.02766 0.04003
Cl13 -0.00308 0.00409 -0.00849
Cl14 0.00195 0.00422 0.00744
Cl15 -0.00280 -0.05690 -0.03884
Cl16 -0.03853 0.00799 0.01523
Cl17 0.02626 -0.01431 -0.02503
Cl18 -0.02870 -0.01418 0.02617
Cl19 0.02773 0.06954 0.02034
Cl20 -0.02266 0.06850 -0.02119
Pt1 -0.01163 0.01442 -0.00737
Pt2 0.00927 0.01852 0.00871
Pb1 -0.02794 0.00499 0.04608
Pb2 0.03163 0.00277 -0.05000
Pb3 -0.00453 -0.02732 0.03875
Pb4 0.00509 -0.02420 -0.03495
Pb5 0.01794 -0.01939 0.04915
Pb6 -0.02431 -0.02135 -0.04885

strain xz +2%
stress -0.1488 -0.0070 0.0412 0.0000 0.4589 0.0000
ε∞ 4.597316 4.588851 4.270013 0.000000 -0.037517 0.000000
Cl1 0.05635 -0.00936 0.06513
Cl2 0.08374 0.02111 -0.04835
Cl3 0.05932 0.01446 -0.01533
Cl4 0.05933 -0.01447 -0.01533
Cl5 -0.06650 0.02400 -0.07147
Cl6 -0.07338 -0.03004 0.05421
Cl7 0.08374 -0.02111 -0.04835
Cl8 -0.06650 -0.02399 -0.07148
Cl9 -0.03620 -0.00343 -0.03496
Cl10 -0.03620 0.00344 -0.03495
Cl11 -0.01405 -0.00779 -0.00468
Cl12 -0.01405 0.00778 -0.00468
Cl13 -0.00933 0.01824 -0.00727
Cl14 -0.00933 -0.01824 -0.00727
Cl15 0.05635 0.00936 0.06513
Cl16 -0.07338 0.03004 0.05421
Cl17 0.02341 -0.01915 0.02757
Cl18 0.02341 0.01915 0.02757
Cl19 -0.01495 -0.00493 -0.00967
Cl20 -0.01495 0.00493 -0.00967
Pt1 0.02048 0.00521 0.03299
Pt2 0.02048 -0.00521 0.03299
Pb1 -0.02194 0.02848 -0.01320
Pb2 -0.02194 -0.02848 -0.01320
Pb3 -0.00247 -0.00386 -0.00222
Pb4 -0.00247 0.00386 -0.00222
Pb5 -0.00450 0.02200 0.02725
Pb6 -0.00451 -0.02200 0.02726

strain xz -2%
stress 0.1075 -0.0114 -0.0737 0.0000 -0.4505 0.0000
ε∞ 4.622826 4.609290 4.259007 0.000000 -0.037447 0.000000
Cl1 -0.05354 0.01274 -0.06906
Cl2 -0.07767 -0.01911 0.04471
Cl3 -0.06085 -0.01568 0.00795
Cl4 -0.06085 0.01567 0.00795
Cl5 0.06239 -0.02420 0.07513
Cl6 0.07170 0.03016 -0.05264
Cl7 -0.07767 0.01911 0.04471
Cl8 0.06239 0.02420 0.07513
Cl9 0.03613 0.00610 0.03890
Cl10 0.03614 -0.00609 0.03890
Cl11 0.01595 0.00784 0.00590
Cl12 0.01595 -0.00784 0.00590
Cl13 0.00858 -0.01920 0.00631
Cl14 0.00858 0.01920 0.00631
Cl15 -0.05354 -0.01274 -0.06906
Cl16 0.07170 -0.03016 -0.05265
Cl17 -0.01975 0.01632 -0.02816
Cl18 -0.01975 -0.01633 -0.02816
Cl19 0.01192 0.00302 0.00964
Cl20 0.01192 -0.00302 0.00964
Pt1 -0.02463 -0.00746 -0.03126
Pt2 -0.02463 0.00746 -0.03127
Pb1 0.01582 -0.02636 0.01150
Pb2 0.01582 0.02636 0.01150
Pb3 0.01396 0.00149 0.00497
Pb4 0.01396 -0.00149 0.00497
Pb5 -0.00001 -0.01813 -0.02388
Pb6 -0.00002 0.01814 -0.02387

strain xy +2%
stress -0.0259 -0.0239 -0.0036 0.0200 0.0027 0.5136
ε∞ 4.610384 4.600684 4.265507 -0.017475 -0.037652 0.013946
Cl1 0.01041 -0.00197 -0.00017
Cl2 -0.13892 -0.09031 0.00907
Cl3 0.00786 -0.01349 0.01713
Cl4 -0.00796 -0.01022 -0.01645
Cl5 -0.02525 -0.00710 0.03009
Cl6 0.14001 0.05792 -0.02427
Cl7 0.15324 -0.09238 -0.01196
Cl8 0.01959 -0.00833 -0.03156
Cl9 0.07728 -0.15801 -0.00674
Cl10 -0.07428 -0.14510 0.00810
Cl11 0.08214 0.14709 0.00176
Cl12 -0.08426 0.15897 -0.00303
Cl13 -0.03460 0.02733 0.01440
Cl14 0.03742 0.02594 -0.01503
Cl15 -0.00978 -0.00503 0.00223
Cl16 -0.15018 0.05994 0.02736
Cl17 -0.04954 0.04871 -0.01600
Cl18 0.04456 0.04507 0.01380
Cl19 -0.03953 -0.04147 -0.01883
Cl20 0.04351 -0.04314 0.01917
Pt1 0.01909 0.02490 0.03329
Pt2 -0.02141 0.02286 -0.03228
Pb1 0.04819 -0.03203 -0.00689
Pb2 -0.04535 -0.03414 0.00525
Pb3 0.05639 0.01236 -0.01318
Pb4 -0.05568 0.01812 0.01450
Pb5 -0.06149 0.02090 -0.02051
Pb6 0.05855 0.01261 0.02076

strain xy -2%
stress -0.0259 -0.0239 -0.0036 -0.0200 0.0027 -0.5136
ε∞ 4.610198 4.600199 4.264627 -0.003504 -0.037785 -0.015208
Cl1 -0.00978 0.00503 0.00223
Cl2 0.15324 0.09238 -0.01196
Cl3 -0.00797 0.01021 -0.01645
Cl4 0.00786 0.01348 0.01713
Cl5 0.01959 0.00834 -0.03156
Cl6 -0.15018 -0.05994 0.02736
Cl7 -0.13892 0.09031 0.00907
Cl8 -0.02525 0.00710 0.03009
Cl9 -0.07428 0.14510 0.00810
Cl10 0.07728 0.15802 -0.00674
Cl11 -0.08426 -0.15897 -0.00304
Cl12 0.08214 -0.14709 0.00176
Cl13 0.03742 -0.02594 -0.01503
Cl14 -0.03461 -0.02733 0.01440
Cl15 0.01041 0.00197 -0.00017
Cl16 0.14001 -0.05792 -0.02427
Cl17 0.04456 -0.04507 0.01380
Cl18 -0.04953 -0.04872 -0.01600
Cl19 0.04351 0.04313 0.01917
Cl20 -0.03954 0.04147 -0.01883
Pt1 -0.02141 -0.02286 -0.03228
Pt2 0.01909 -0.02490 0.03329
Pb1 -0.04535 0.03414 0.00525
Pb2 0.04819 0.03203 -0.00689
Pb3 -0.05568 -0.01812 0.01449
Pb4 0.05639 -0.01235 -0.01317
Pb5 0.05855 -0.01261 0.02075
Pb6 -0.06149 -0.02090 -0.02051
```

For the strain xx, ε∞ xx has the slope (4.607360 − 4.612284)/0.02 = -0.2462. The slope of the inverse is −ε∞⁻¹ (slope) ε∞⁻¹. Here and for the indices, ε∞ is the unstrained one of the permittivity's run, from a mesh of 3×3×2, whose xx, yy, zz, yz, xz and xy are 4.6311, 4.6197, 4.2970, 0.0000, -0.0417, 0.0000. With the light's pairs xx, yy, zz, yz, xz and xy as rows and the strains as columns, and averaged over the symmetry, p with the atoms held is:

```
 0.012   0.103   0.121   0.000   0.030   0.000
 0.083   0.017   0.150   0.000   0.024   0.000
 0.124   0.150   0.019   0.000  -0.015   0.000
 0.000   0.000   0.000  -0.005   0.000   0.017
 0.012   0.011  -0.034   0.000   0.000   0.000
 0.000   0.000   0.000   0.002   0.000  -0.034
```

The strain's forces shift the atoms by the inverse of the force constants times those forces, and the Raman tensors turn the shifts into a further change of ε∞, 4π/V times their product. That adds:

```
 0.199   0.069   0.037   0.000  -0.012   0.000
 0.117   0.238   0.083   0.000  -0.057   0.000
 0.091   0.067   0.193   0.000   0.030   0.000
 0.000   0.000   0.000   0.016   0.000   0.001
-0.039  -0.024   0.011   0.000   0.013   0.000
 0.000   0.000   0.000   0.012   0.000   0.018
```

So the whole tensor is:

```
 0.210   0.172   0.159   0.000   0.017   0.000
 0.200   0.255   0.233   0.000  -0.033   0.000
 0.214   0.217   0.212   0.000   0.015   0.000
 0.000   0.000   0.000   0.011   0.000   0.018
-0.028  -0.014  -0.023   0.000   0.013   0.000
 0.000   0.000   0.000   0.014   0.000  -0.015
```

The strain zz was repeated from a mesh of 4×4×3, which returned these values of ε∞ for its two senses:

```
4.600512 4.583110 4.288810 0.000000 -0.033509 0.000000
4.653401 4.648123 4.295907 0.000000 -0.048426 0.000000
```

Its largest entry is p₂₂ = 0.255. The entries with the atoms held miss the crystal's symmetry by up to 0.0034, the tests of the frequencies move the ions' part by up to 0.0002, and the Raman tensors' error by up to 0.0030. That repeat moves its column by up to 0.0024. In quadrature, and rounded up, that is ±0.006. The cutoff and the size of the strains weren't tested.

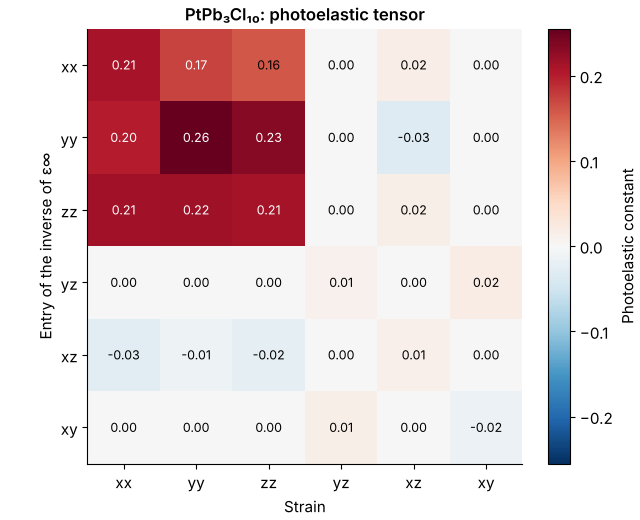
The photoelastic constants of polymorph S6 of PtPb3Cl10, with the atoms free: the change of each entry of the inverse of ε∞ for each strain.

The same stresses and forces give the elastic constants in GPa, with the atoms free:

```
44.2  21.1  21.6   0.0   1.3   0.0
21.1  40.8  21.2   0.0   1.2   0.0
21.6  21.2  38.1   0.0  -0.4   0.0
 0.0   0.0   0.0  11.1   0.0  -1.5
 1.3   1.2  -0.4   0.0  11.8   0.0
 0.0   0.0   0.0  -1.5   0.0   7.8
```

Their inverse gives the strains for a pressure of 1 GPa as -1.0150, -1.2203, -1.3690, 0.0000, 0.1940, 0.0000%. Through p, ε∞ then changes by 0.13685, 0.17921 and 0.14230 along x, y and z, and over 2n that is 0.03180, 0.04169 and 0.03432 in the index for each GPa.

Sound bends light in proportion to n⁶p²/ρv³. The density ρ is 5224 kg/m³, and the speed v of a compression along each axis, taken as √(C/ρ) with that axis's own constant, is 2910, 2795 and 2701 m/s. With the light's polarisation as rows and the sound's direction as columns, the figures in 10⁻¹⁵ s³/kg are:

```
34.12  25.64  24.26
30.59  56.30  51.99
28.35  32.69  34.53
```

That leaves out the coupling to shear waves along an axis of low symmetry.

The error bars are numerical, and rounded up. They leave out the functional's own error, which is usually the larger, and all effects of temperature.

```
Our DFT code, r²SCAN+rVV10, the stress and forces of a strained cell: 28 atoms (Cc at rest), 4×4×3 k-points, 500 eV, 11 s (median of 12 runs) on one NVIDIA GB200 GPU
Our DFT code, r²SCAN, ε∞ of a strained cell: 28 atoms (Cc at rest), 3×3×2 k-points, 500 eV, 34 s (median of 12 runs) on one NVIDIA GB200 GPU
Our DFT code, r²SCAN, ε∞ of a strained cell, from a finer mesh: 28 atoms (Cc at rest), 4×4×3 k-points, 500 eV, 80 s (median of 2 runs) on one NVIDIA GB200 GPU
```
